# The orderings of BaSrMo3PbO9 on framework F1

The nominal charges in BaSrMo3PbO9 are Ba +2, Sr +2, Mo +4, Pb +2 and O -2. This lists ways in which its elements can be arranged on one framework, each relaxed, atoms and cell together. These energies come from a learned interatomic potential, not from DFT, and are for static structures at zero pressure.

Framework F1 was taken from state S1. In its cell of 60 atoms, Sr, Ba and Pb share sites, which gives 34650 arrangements. With the shared sites taken as alike it has space group Pm-3m, and 192 symmetry operations map the cell on itself. Symmetry leaves 805 distinct ones, and all were relaxed.

The mean cell, in Å and degrees: a 7.972, b 7.972, c 11.954, α 90.0, β 90.0, γ 90.0
Its other atoms, in fractional coordinates:
Mo 0.000 0.000 0.500
Mo 0.000 0.000 0.167
Mo 0.500 0.000 0.500
Mo 0.500 0.000 0.167
Mo 0.000 0.000 0.833
Mo 0.500 0.000 0.833
Mo 0.500 0.500 0.500
Mo 0.500 0.500 0.167
Mo 0.000 0.500 0.500
Mo 0.000 0.500 0.167
Mo 0.500 0.500 0.833
Mo 0.000 0.500 0.833
O 0.000 0.001 0.333
O 0.000 0.000 0.000
O 0.500 0.000 0.000
O 0.500 0.001 0.333
O 0.499 0.250 0.167
O 0.500 0.750 0.500
O 0.500 0.250 0.833
O 0.500 0.750 0.167
O 0.250 0.000 0.500
O 0.250 0.001 0.167
O 0.750 0.000 0.167
O 0.750 0.000 0.833
O 0.000 0.000 0.667
O 0.499 0.000 0.667
O 0.500 0.250 0.500
O 0.499 0.750 0.833
O 0.250 0.999 0.833
O 0.750 0.000 0.500
O 0.500 0.499 0.333
O 0.500 0.500 0.000
O 0.000 0.500 0.000
O 0.000 0.499 0.333
O 0.000 0.750 0.167
O 0.000 0.250 0.500
O 0.001 0.750 0.833
O 0.001 0.250 0.167
O 0.750 0.500 0.500
O 0.750 0.500 0.167
O 0.250 0.499 0.167
O 0.250 0.501 0.833
O 0.499 0.500 0.666
O 0.001 0.500 0.666
O 0.000 0.750 0.500
O 0.000 0.250 0.833
O 0.750 0.500 0.833
O 0.250 0.500 0.500
The shared sites:
1 0.750 0.250 0.667
2 0.750 0.250 0.334
3 0.750 0.750 0.667
4 0.750 0.750 0.333
5 0.750 0.250 0.999
6 0.750 0.750 0.001
7 0.250 0.750 0.667
8 0.250 0.750 0.333
9 0.250 0.250 0.666
10 0.250 0.250 0.334
11 0.250 0.750 0.999
12 0.250 0.250 0.000

Each line gives the elements on the shared sites in that order, the space group before relaxing if it isn't P1, the number of arrangements that symmetry makes the same as this one, the relaxed volume in Å³/atom, and the energy in meV per atom above the lowest state of BaSrMo3PbO9 that the search found. These are the 100 lowest of the 805, in no order.

Sr Sr Ba Pb Ba Ba Pb Sr Sr Pb Pb Ba, Pmm2, ×48, 12.66, +1.1
Ba Sr Ba Pb Ba Ba Pb Sr Sr Sr Pb Pb, Pmm2, ×48, 12.66, +1.1
Ba Ba Ba Pb Pb Ba Sr Sr Sr Sr Pb Pb, Pmm2, ×48, 12.66, +0.8
Sr Ba Sr Pb Ba Pb Pb Sr Ba Ba Sr Pb, Pmm2, ×48, 12.66, +1.1
Ba Sr Ba Pb Pb Sr Pb Sr Ba Sr Pb Ba, Pmm2, ×48, 12.66, +1.1
Sr Sr Ba Pb Pb Ba Ba Sr Sr Pb Pb Ba, Pmm2, ×48, 12.66, +0.8
Ba Ba Ba Ba Pb Pb Sr Sr Sr Sr Pb Pb, Pmmm, ×12, 12.66, +1.0
Sr Ba Pb Ba Pb Sr Ba Sr Pb Sr Pb Ba, Pmma, ×24, 12.66, +0.9
Ba Pb Ba Pb Ba Ba Sr Sr Sr Sr Pb Pb, Pmm2, ×24, 12.66, +1.0
Sr Ba Sr Pb Ba Pb Pb Sr Ba Sr Ba Pb, Pmm2, ×48, 12.66, +1.1
Sr Ba Ba Pb Pb Ba Ba Sr Pb Sr Pb Sr, Pmm2, ×48, 12.66, +1.0
Sr Sr Pb Pb Pb Ba Ba Ba Ba Sr Pb Sr, Pmm2, ×48, 12.66, +0.8
Sr Sr Ba Ba Pb Ba Pb Sr Pb Sr Pb Ba, Pmm2, ×48, 12.66, +1.1
Ba Ba Ba Pb Pb Pb Sr Sr Sr Sr Ba Pb, Pmm2, ×48, 12.66, +1.1
Pb Pb Ba Ba Sr Sr Pb Ba Ba Pb Sr Sr, Pmm2, ×48, 12.66, +0.5
Sr Sr Sr Pb Sr Pb Pb Ba Ba Ba Ba Pb, Pmm2, ×48, 12.66, +0.7
Ba Sr Ba Pb Ba Pb Sr Pb Sr Sr Ba Pb, Pmm2, ×48, 12.66, +1.0
Sr Sr Pb Ba Pb Ba Sr Ba Sr Pb Pb Ba, Pmm2, ×48, 12.66, +0.7
Sr Sr Pb Pb Pb Ba Ba Ba Pb Sr Ba Sr, Pmm2, ×48, 12.66, +0.9
Ba Sr Ba Ba Ba Pb Sr Pb Sr Sr Pb Pb, Pmm2, ×48, 12.66, +1.0
Sr Sr Pb Pb Pb Ba Sr Ba Sr Pb Ba Ba, Pmm2, ×48, 12.66, +1.0
Sr Sr Pb Ba Pb Ba Ba Ba Pb Sr Pb Sr, Pmma, ×24, 12.65, +0.3
Sr Sr Ba Pb Pb Sr Ba Ba Pb Sr Pb Ba, Pmm2, ×48, 12.66, +1.0
Sr Sr Pb Ba Pb Ba Ba Pb Pb Sr Sr Ba, Pmm2, ×48, 12.66, +1.1
Sr Pb Pb Ba Ba Pb Sr Sr Sr Ba Ba Pb, Pmm2, ×48, 12.66, +1.1
Sr Sr Pb Sr Pb Pb Ba Ba Pb Sr Ba Ba, Pmm2, ×48, 12.66, +1.0
Sr Sr Ba Pb Pb Ba Sr Ba Sr Pb Ba Pb, Pmm2, ×48, 12.66, +1.0
Ba Sr Pb Pb Sr Ba Pb Ba Ba Sr Pb Sr, Pmma, ×24, 12.66, +0.9
Ba Sr Ba Pb Pb Ba Ba Sr Pb Sr Pb Sr, P4mm, ×24, 12.66, +0.6
Sr Sr Pb Ba Sr Pb Ba Ba Pb Ba Pb Sr, Pmm2, ×48, 12.66, +1.0
Sr Sr Pb Ba Sr Pb Ba Pb Pb Sr Ba Ba, Pmm2, ×48, 12.66, +0.7
Sr Sr Sr Pb Ba Pb Pb Ba Sr Ba Ba Pb, Pmm2, ×48, 12.66, +0.8
Sr Sr Sr Ba Pb Pb Pb Ba Ba Sr Ba Pb, Pmm2, ×48, 12.66, +1.1
Sr Sr Ba Ba Pb Ba Sr Ba Sr Pb Pb Pb, Pmm2, ×48, 12.66, +1.0
Sr Sr Pb Sr Pb Ba Ba Ba Pb Sr Pb Ba, P4mm, ×24, 12.66, +0.5
Sr Ba Ba Pb Ba Ba Pb Sr Sr Sr Pb Pb, Pmm2, ×48, 12.66, +1.1
Ba Sr Pb Pb Pb Sr Ba Sr Ba Sr Pb Ba, P4mm, ×24, 12.66, +1.0
Ba Ba Pb Pb Ba Ba Sr Sr Sr Sr Pb Pb, Pmmm, ×24, 12.66, +1.1
Pb Pb Ba Ba Sr Sr Pb Pb Ba Ba Sr Sr, P4/mmm, ×6, 12.66, +0.6
Sr Sr Pb Ba Sr Pb Ba Pb Sr Ba Ba Pb, Pmm2, ×48, 12.66, +1.0
Sr Sr Ba Pb Ba Pb Pb Pb Sr Sr Ba Ba, Pmm2, ×48, 12.66, +1.0
Sr Sr Ba Sr Ba Pb Pb Pb Ba Sr Ba Pb, P4mm, ×24, 12.66, +1.0
Ba Pb Pb Ba Ba Pb Sr Sr Sr Sr Pb Ba, Pmm2, ×48, 12.66, +0.9
Ba Sr Ba Pb Sr Pb Pb Sr Ba Sr Ba Pb, Pmm2, ×48, 12.66, +1.0
Sr Sr Pb Ba Pb Ba Sr Pb Sr Ba Pb Ba, Pmm2, ×48, 12.66, +0.8
Ba Sr Pb Sr Pb Ba Ba Sr Ba Sr Pb Pb, P4mm, ×24, 12.66, +0.7
Sr Sr Ba Pb Sr Ba Pb Sr Ba Pb Pb Ba, P4/mmm, ×12, 12.66, +1.1
Sr Sr Ba Pb Pb Ba Ba Pb Sr Sr Pb Ba, Pmm2, ×48, 12.66, +0.8
Sr Sr Pb Sr Ba Ba Ba Sr Pb Ba Pb Pb, Pmm2, ×48, 12.66, +1.1
Sr Sr Sr Pb Pb Ba Ba Ba Pb Sr Pb Ba, P-4m2, ×24, 12.66, +0.7
Ba Sr Pb Sr Ba Ba Pb Sr Ba Sr Pb Pb, P-4m2, ×24, 12.66, +0.9
Sr Sr Pb Sr Ba Pb Pb Ba Sr Ba Ba Pb, Pmm2, ×48, 12.66, +1.1
Sr Sr Ba Pb Pb Ba Sr Sr Ba Pb Pb Ba, P4mm, ×12, 12.66, +1.1
Pb Ba Ba Pb Sr Sr Pb Ba Ba Pb Sr Sr, P4/nmm, ×6, 12.65, 0.0
Sr Sr Ba Sr Pb Ba Ba Sr Pb Pb Pb Ba, Pmm2, ×48, 12.66, +0.8
Ba Sr Pb Pb Pb Ba Sr Ba Sr Sr Pb Ba, P-4m2, ×24, 12.66, +0.9
Sr Ba Sr Pb Pb Ba Ba Sr Pb Sr Pb Ba, Pmmn, ×24, 12.66, +1.1
Sr Sr Pb Sr Ba Pb Ba Pb Pb Sr Ba Ba, Pmm2, ×48, 12.66, +0.8
Sr Sr Pb Ba Sr Ba Ba Ba Pb Sr Pb Pb, Pmm2, ×48, 12.66, +1.0
Sr Sr Sr Pb Sr Pb Pb Ba Ba Ba Pb Ba, Pmm2, ×48, 12.66, +1.1
Ba Sr Pb Ba Ba Pb Sr Sr Pb Sr Pb Ba, Pmm2, ×48, 12.66, +1.1
Ba Sr Ba Pb Pb Sr Ba Sr Pb Sr Pb Ba, P4mm, ×24, 12.66, +1.0
Sr Ba Pb Ba Ba Pb Sr Pb Sr Sr Ba Pb, Pmm2, ×48, 12.66, +0.9
Sr Ba Pb Sr Pb Ba Ba Sr Pb Sr Pb Ba, P4mm, ×24, 12.66, +0.8
Sr Sr Ba Pb Pb Ba Pb Sr Sr Pb Ba Ba, Pmm2, ×48, 12.66, +1.1
Sr Sr Pb Ba Pb Ba Ba Pb Sr Sr Pb Ba, Pmm2, ×48, 12.66, +0.6
Sr Sr Ba Ba Sr Pb Ba Pb Sr Ba Pb Pb, Pmm2, ×48, 12.66, +1.1
Ba Sr Ba Sr Pb Pb Ba Sr Ba Sr Pb Pb, P4mm, ×6, 12.66, +0.8
Sr Ba Sr Pb Ba Pb Pb Sr Sr Ba Ba Pb, Pmm2, ×48, 12.66, +1.0
Sr Sr Ba Sr Pb Pb Ba Sr Ba Pb Pb Ba, Pmm2, ×48, 12.66, +1.1
Ba Ba Ba Pb Pb Pb Sr Sr Sr Sr Pb Ba, Pmm2, ×48, 12.66, +0.9
Ba Sr Pb Pb Pb Ba Ba Sr Ba Sr Pb Sr, P4mm, ×24, 12.66, +0.7
Sr Sr Ba Ba Sr Pb Pb Pb Ba Sr Ba Pb, Pmm2, ×48, 12.66, +0.7
Sr Ba Ba Pb Sr Pb Pb Ba Sr Sr Ba Pb, Pmm2, ×48, 12.66, +1.1
Sr Sr Ba Pb Sr Pb Ba Pb Sr Ba Ba Pb, Pmm2, ×48, 12.66, +1.0
Sr Sr Pb Pb Pb Ba Ba Pb Sr Sr Ba Ba, Pmm2, ×48, 12.66, +1.0
Pb Pb Ba Ba Sr Sr Ba Ba Pb Pb Sr Sr, Pmmm, ×12, 12.66, +0.8
Ba Pb Ba Pb Ba Pb Sr Sr Sr Sr Pb Ba, Pmm2, ×48, 12.66, +1.1
Ba Pb Pb Ba Ba Ba Sr Sr Sr Sr Pb Pb, Pmma, ×24, 12.66, +0.9
Sr Sr Pb Pb Pb Sr Ba Ba Ba Sr Pb Ba, Pmm2, ×48, 12.66, +1.0
Sr Sr Ba Ba Ba Pb Pb Pb Sr Sr Ba Pb, Pmmm, ×24, 12.66, +0.5
Ba Ba Pb Pb Ba Pb Sr Sr Sr Sr Pb Ba, Pmmm, ×24, 12.66, +1.1
Ba Sr Pb Sr Ba Pb Ba Sr Ba Sr Pb Pb, Pmm2, ×48, 12.66, +0.8
Ba Sr Sr Pb Pb Ba Ba Sr Pb Sr Pb Ba, P4mm, ×24, 12.66, +1.1
Pb Pb Sr Ba Sr Sr Pb Ba Ba Pb Ba Sr, Pmm2, ×48, 12.66, +1.0
Ba Sr Pb Sr Pb Pb Ba Sr Ba Sr Pb Ba, P4mm, ×24, 12.66, +0.6
Sr Sr Sr Sr Pb Pb Ba Ba Pb Ba Ba Pb, Pmm2, ×48, 12.66, +0.9
Ba Sr Pb Sr Pb Ba Pb Sr Ba Sr Ba Pb, Pmma, ×12, 12.66, +1.0
Sr Sr Sr Ba Pb Pb Pb Ba Sr Ba Ba Pb, P4mm, ×24, 12.66, +1.1
Sr Sr Pb Sr Ba Pb Ba Ba Pb Sr Pb Ba, Pmm2, ×48, 12.66, +1.1
Sr Ba Pb Pb Pb Ba Ba Sr Ba Sr Pb Sr, Pmm2, ×48, 12.66, +1.1
Sr Sr Pb Ba Pb Sr Ba Ba Pb Sr Pb Ba, Pmm2, ×48, 12.66, +0.6
Sr Sr Sr Pb Ba Pb Pb Ba Ba Sr Ba Pb, Pmm2, ×48, 12.66, +0.9
Ba Sr Ba Pb Sr Pb Pb Ba Sr Sr Ba Pb, Pmm2, ×48, 12.66, +1.0
Sr Sr Ba Pb Pb Ba Ba Ba Pb Sr Pb Sr, Pmm2, ×48, 12.66, +0.7
Sr Sr Ba Pb Sr Pb Ba Ba Sr Pb Ba Pb, Pmmm, ×24, 12.66, +1.0
Sr Ba Ba Ba Pb Pb Pb Sr Sr Sr Ba Pb, Pmm2, ×48, 12.66, +1.1
Sr Ba Ba Pb Ba Pb Pb Sr Sr Sr Pb Ba, Pmm2, ×48, 12.66, +1.1
Ba Sr Pb Ba Ba Pb Sr Pb Sr Sr Ba Pb, Pmm2, ×48, 12.66, +0.8
Sr Sr Ba Pb Pb Ba Sr Ba Sr Pb Pb Ba, Pmm2, ×48, 12.65, +0.4

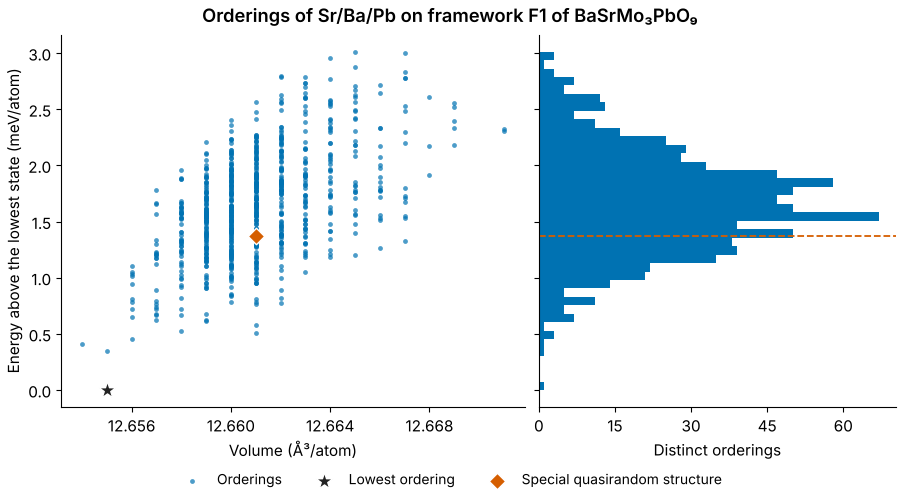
The 805 distinct orderings of Sr/Ba/Pb in the 60-atom cell of framework F1 lie from 0.0 to +3.0 meV/atom once relaxed. The special quasirandom structure lies at +1.4. The mean over all arrangements is +1.7.
